# The orderings of KV12Ag2Au9O36 on framework F2

The nominal charges in KV12Ag2Au9O36 are K +1, V +5, Ag +1, Au +1 and O -2. This lists ways in which its elements can be arranged on one framework, each relaxed, atoms and cell together. These energies come from a learned interatomic potential, not from DFT, and are for static structures at zero pressure.

Framework F2 was taken from state S2. In its cell of 60 atoms, K, Ag and Au share sites, which gives 660 arrangements. With the shared sites taken as alike it has space group P-1, and 2 symmetry operations map the cell on itself. Symmetry leaves 335 distinct ones, and all were relaxed. In 183 the atoms left the framework as they relaxed.

The mean cell, in Å and degrees: a 8.160, b 8.674, c 13.450, α 95.0, β 103.9, γ 99.1
Its other atoms, in fractional coordinates:
V 0.892 0.849 0.843
V 0.106 0.154 0.156
V 0.279 0.420 0.332
V 0.720 0.585 0.666
V 0.557 0.517 0.844
V 0.777 0.821 0.157
V 0.949 0.084 0.335
V 0.389 0.250 0.667
V 0.222 0.184 0.842
V 0.447 0.483 0.157
V 0.617 0.750 0.334
V 0.055 0.916 0.666
O 0.763 0.976 0.862
O 0.508 0.127 0.612
O 0.729 0.659 0.808
O 0.994 0.185 0.042
O 0.662 0.481 0.958
O 0.937 0.012 0.193
O 0.165 0.545 0.387
O 0.911 0.699 0.137
O 0.089 0.245 0.291
O 0.586 0.652 0.582
O 0.086 0.014 0.416
O 0.575 0.426 0.710
O 0.427 0.644 0.861
O 0.164 0.789 0.608
O 0.390 0.329 0.805
O 0.665 0.855 0.044
O 0.332 0.157 0.957
O 0.613 0.673 0.195
O 0.839 0.205 0.398
O 0.577 0.355 0.145
O 0.761 0.910 0.292
O 0.255 0.311 0.580
O 0.747 0.684 0.420
O 0.247 0.088 0.710
O 0.086 0.306 0.855
O 0.826 0.456 0.609
O 0.062 0.992 0.806
O 0.342 0.514 0.044
O 0.004 0.815 0.954
O 0.272 0.343 0.192
O 0.507 0.878 0.391
O 0.234 0.027 0.138
O 0.427 0.579 0.291
O 0.926 0.986 0.581
O 0.410 0.354 0.419
O 0.909 0.757 0.709
The shared sites:
1 0.641 0.048 0.735
2 0.820 0.326 0.000
3 0.039 0.633 0.267
4 0.339 0.833 0.501
5 0.297 0.704 0.730
6 0.483 0.992 0.996
7 0.695 0.293 0.281
8 0.008 0.499 0.504
9 0.940 0.342 0.719
10 0.163 0.649 0.993
11 0.373 0.976 0.273
12 0.666 0.166 0.501

Each line gives the elements on the shared sites in that order, the space group before relaxing if it isn't P1, the number of arrangements that symmetry makes the same as this one, the relaxed volume in Å³/atom, and the energy in meV per atom above the lowest state of KV12Ag2Au9O36 that the search found. These are the 100 lowest of the 335, in no order.

Au Ag K Au Au Ag Au Au Au Au Au Au, ×2, 15.26, +25.5, left the framework
Au Au Ag Ag Au Au Au K Au Au Au Au, ×2, 14.87, +20.8
Au Au Au Au Au Ag Au Au Au K Au Ag, ×2, 14.75, +22.5
Au Ag Au Au Au Ag Au Au Au K Au Au, ×2, 15.11, +10.3, left the framework
Au Au Au Au Au Au Au Ag Au Ag Au K, ×2, 14.75, +15.8
Au Au K Ag Au Au Au Au Au Au Au Ag, ×2, 14.90, +22.6, left the framework
Ag Au Au Ag Au Au Au Au Au Au Au K, ×2, 14.87, +20.8
Au Au Au Ag Au Au Au Au Au K Au Ag, ×2, 14.61, +18.6
Au Au Au Au Au Ag Ag Au Au K Au Au, ×2, 15.24, +19.8, left the framework
Ag K Au Au Au Au Au Au Au Au Au Ag, ×2, 14.83, +27.3
Au Au Au Au Ag Au K Ag Au Au Au Au, ×2, 14.86, +26.7, left the framework
Au Au Ag K Au Au Au Ag Au Au Au Au, ×2, 14.87, +21.6
Au Ag K Au Au Au Au Au Au Ag Au Au, ×2, 15.59, +25.2, left the framework
Au Au Au Au Au Ag Au Ag Au Au Au K, ×2, 14.74, +15.7
Ag Au Au Au Au Au Au Ag K Au Au Au, ×2, 15.69, +25.5, left the framework
Ag Au Au Au Au Au Au K Au Au Au Ag, ×2, 14.93, +20.4
Au Au Ag Au Au Ag K Au Au Au Au Au, ×2, 15.72, +23.0, left the framework
Au Ag Au Au Au K Au Au Au Au Au Ag, ×2, 14.62, +19.8
Au Au Au Ag Au Au Au Ag Au Au Au K, ×2, 14.69, +1.3
Au Au Au Au Au Au K Ag Au Au Au Ag, ×2, 15.13, +24.8, left the framework
Au Ag Au Au Au Au K Ag Au Au Au Au, ×2, 15.09, +27.3, left the framework
K Au Au Ag Au Au Au Ag Au Au Au Au, ×2, 14.91, +22.5, left the framework
Au Au Au Ag Au Au K Au Au Au Au Ag, ×2, 15.10, +26.5
Ag Ag Au Au Au Au Au Au Au K Au Au, ×2, 15.44, +20.5, left the framework
Au K Au Au Au Ag Ag Au Au Au Au Au, ×2, 15.51, +22.5, left the framework
Au Au Au K Au Au Ag Ag Au Au Au Au, ×2, 14.83, +19.9
Au Ag Ag Au Au K Au Au Au Au Au Au, ×2, 15.23, +19.1, left the framework
Au Ag Au Au Au Ag K Au Au Au Au Au, ×2, 15.53, +23.9, left the framework
K Au Au Au Ag Au Ag Au Au Au Au Au, ×2, 15.72, +25.1, left the framework
K Au Au Ag Au Ag Au Au Au Au Au Au, ×2, 15.11, +27.3, left the framework
Au Au Au Ag Au Ag Au Au Au Au Au K, ×2, 14.72, +15.3
Au Ag Au Au Au Au Au K Au Ag Au Au, P-1, ×1, 14.79, +21.0
Au Au Au Au Au Au Au K Au Ag Au Ag, ×2, 14.75, +15.7
Au Au Au Au Au Au Ag K Au Ag Au Au, ×2, 14.94, +27.3, left the framework
K Ag Au Au Ag Au Au Au Au Au Au Au, ×2, 15.76, +23.5, left the framework
Au Au Ag K Au Ag Au Au Au Au Au Au, ×2, 14.94, +27.4, left the framework
Au Au Au Ag Au Au Ag K Au Au Au Au, ×2, 14.80, +17.3, left the framework
Au Au Ag K Au Au Au Au Au Ag Au Au, ×2, 14.90, +27.0, left the framework
Ag Au Au K Au Au Au Au Au Au Au Ag, ×2, 14.86, +21.6
Ag Ag Au K Au Au Au Au Au Au Au Au, ×2, 15.18, +27.3, left the framework
Au K Au Au Au Au Au Au Au Ag Au Ag, ×2, 14.81, +19.8, left the framework
Au Au Au Au Au Au Au Ag Au K Au Ag, ×2, 14.64, +18.1
Au Au Au Au Au Ag Au Au Au Ag Au K, ×2, 14.88, +23.0
Au Ag Au Au Au Au Au Ag Au K Au Au, ×2, 14.71, +19.9
Ag Au Au Au Au Au Au Au K Ag Au Au, ×2, 15.69, +22.9, left the framework
Ag Au Au Au Au Au Au Ag Au Au Au K, ×2, 14.84, +20.3
Au Au Au Ag Au Au Au K Au Au Au Ag, P-1, ×1, 14.67, +1.3
Au Au K Au Au Au Au Ag Au Au Au Ag, ×2, 15.09, +26.5
Au Au Au Ag Au Au Au Au Au Ag Au K, ×2, 14.75, +15.8
Ag Au Ag Au Au Au K Au Au Au Au Au, ×2, 15.75, +25.3, left the framework
Au Au Au Au Au Ag Au K Au Au Au Ag, ×2, 14.75, +15.8
Au Au Au Au Au K Au Ag Au Ag Au Au, ×2, 14.80, +20.7, left the framework
Ag K Au Au Au Au Au Au Au Ag Au Au, ×2, 15.35, +26.4
Au Au Au Au Au Au Ag Ag Au Au Au K, ×2, 14.87, +20.9
Au Au Au Ag Au K Ag Au Au Au Au Au, ×2, 14.88, +26.9
Au K Ag Au Au Au Au Au Au Au Au Ag, ×2, 14.89, +26.9
Au Au Ag Ag Au Au Au Au Au Au Au K, ×2, 14.83, +19.9
Au Au K Ag Au Au Au Au Au Ag Au Au, ×2, 15.09, +27.3, left the framework
Au Ag Ag Au Au Au K Au Au Au Au Au, ×2, 15.78, +26.2, left the framework
K Au Ag Ag Au Au Au Au Au Au Au Au, ×2, 14.84, +26.8, left the framework
Ag Au Au Ag Au Au Au K Au Au Au Au, ×2, 14.83, +19.8
Au Au Au Ag Au K Au Au Au Au Au Ag, P-1, ×1, 14.60, +16.8
Ag Au Ag Au Au Au Au Au K Au Au Au, ×2, 15.68, +24.4, left the framework
Au Au Au K Au Au Ag Au Au Au Au Ag, ×2, 14.93, +20.4
Au Ag Au Au Au Au Au Ag Au Au Au K, ×2, 14.73, +15.8
Au Au Au Ag Au Au K Ag Au Au Au Au, ×2, 14.91, +22.5, left the framework
K Au Au Au Au Au Au Ag Au Au Au Ag, ×2, 15.09, +26.5
Au Ag Au Au Au K Au Au Au Ag Au Au, P-1, ×1, 15.14, +10.2, left the framework
Au Au Au Au Au K Au Au Au Ag Au Ag, ×2, 14.78, +19.6
Au Au Ag Au Au Au Au K Au Au Au Ag, ×2, 14.84, +20.3
Au Au Au Ag Au Ag Au Au Au K Au Au, ×2, 14.63, +19.9
Au Ag Au Au Au Au Au Au Au K Au Ag, ×2, 14.81, +20.6, left the framework
Au Ag Au Au Au Au Ag Au Au K Au Au, ×2, 15.58, +20.0, left the framework
Au Ag Au Au Au K Au Au Ag Au Au Au, ×2, 15.12, +16.8, left the framework
Ag Au Au K Au Au Au Ag Au Au Au Au, ×2, 14.80, +17.3, left the framework
Ag K Au Au Au Au Au Ag Au Au Au Au, ×2, 14.87, +26.7
Ag Au Au K Au Ag Au Au Au Au Au Au, ×2, 14.94, +26.4, left the framework
Au Au Au Au Au Au Ag K Au Au Au Ag, ×2, 14.87, +21.6
Au Ag Au Au Au Au Ag K Au Au Au Au, ×2, 14.90, +27.0, left the framework
Au Au Au Ag Au Au Au Ag Au K Au Au, ×2, 14.60, +16.8
Au Au Au Au Au Ag K Au Au Ag Au Au, ×2, 15.20, +25.0, left the framework
Au Ag Au Au Au Au Au K Au Au Au Ag, ×2, 14.73, +15.3
Au Au K Ag Au Au Au Ag Au Au Au Au, ×2, 15.12, +24.8, left the framework
Au Ag Au Au Au Au Au Au Au Ag Au K, ×2, 14.87, +23.0
Au Au Au Au Au Ag Au Ag Au K Au Au, ×2, 14.81, +19.7, left the framework
K Ag Au Au Au Au Au Au Au Ag Au Au, ×2, 15.39, +27.1, left the framework
Au Ag Ag Au Au Au Au Au Au K Au Au, ×2, 15.47, +22.2, left the framework
K Au Au Ag Au Au Au Au Au Au Au Ag, ×2, 15.11, +24.9, left the framework
Au Ag Au Ag Au Au Au Au Au Au Au K, ×2, 14.77, +15.7
Au Au Au Au Au K Au Ag Au Au Au Ag, ×2, 14.62, +18.6
Au Au Au Au Au Ag Au K Au Ag Au Au, ×2, 14.88, +23.0
Ag Au K Ag Au Au Au Au Au Au Au Au, ×2, 14.86, +26.7, left the framework
Ag Au Au Au Au Ag Au Au Au K Au Au, ×2, 15.19, +20.6, left the framework
K Ag Au Au Au Ag Au Au Au Au Au Au, ×2, 15.73, +26.1, left the framework
Ag Ag Au Au Au Au Au Au K Au Au Au, ×2, 15.76, +25.0, left the framework
Au Ag Au Au Au Ag Au Au Au Au Au K, ×2, 14.79, +21.0
Au Au Ag Au Au Au Au Ag Au Au Au K, ×2, 14.93, +20.4
Au Au Ag K Au Au Au Au Au Au Au Ag, ×2, 14.80, +17.3, left the framework
Au Au Au Ag Au Au Ag Au Au Au Au K, ×2, 14.84, +20.3
K Au Au Au Ag Ag Au Au Au Au Au Au, ×2, 15.72, +26.1, left the framework

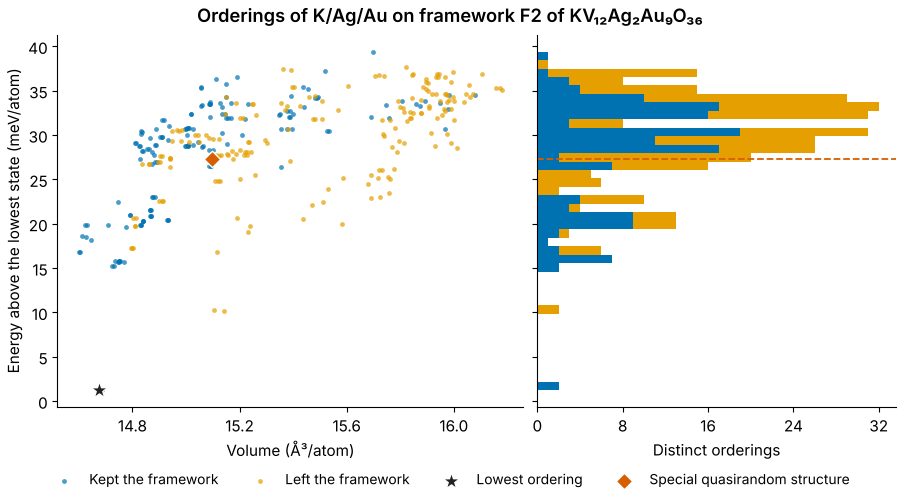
The 335 distinct orderings of K/Ag/Au in the 60-atom cell of framework F2 lie from +1.3 to +39.4 meV/atom once relaxed. The special quasirandom structure lies at +27.3. The mean over all arrangements is +29.0. In 183 the atoms left the framework.
